# Local structure and the atoms' vibrations: Ba4Ti3Si3, polymorph S1

Ba4Ti3Si3 is treated as an alloy, with no charges.

The phonons here are calculated in the learned interatomic potential that was used for the structure search.

Total scattering and X-ray absorption fine structure see distances between atoms, blurred by vibration. Neighbours tend to move together, so the blur is less than their separate motions would give. For two atoms joined by the unit vector d, the mean square relative displacement is σ² = d·U₁·d + d·U₂·d − 2⟨(d·u₁)(d·u₂)⟩, where U is an atom's own mean square displacement and the last term is summed over all the phonons with their phases.

## Polymorph S1

The phonons are the learned potential's, from a supercell of 1320 atoms and a mesh of 20×20×2 wave vectors. Distances are those of its static structure, with no thermal expansion.

### Near contacts

Each row is a set of contacts that symmetry makes equal, in the first shell of its two elements. Two elements are listed if their shortest distance is within 1.25 times the larger of their nearest-neighbour distances. A shell ends at the widest gap in their distances that begins within 1.35 times the shortest. σ² is in Å². The last column is the share of the two atoms' separate motion at 300 K that their moving together removes.

| Pair | Length (Å) | In the primitive cell | σ² at 20 K | σ² at 100 K | σ² at 200 K | σ² at 300 K | σ² at 450 K | σ² at 600 K | Correlation |
| --- | --- | --- | --- | --- | --- | --- | --- | --- | --- |
| Ti–Si | 2.595 | 8 | 0.0033 | 0.0035 | 0.0046 | 0.0060 | 0.0084 | 0.0109 | 75% |
| Ti–Si | 2.596 | 8 | 0.0033 | 0.0035 | 0.0046 | 0.0060 | 0.0084 | 0.0109 | 74% |
| Ti–Si | 2.601 | 8 | 0.0034 | 0.0036 | 0.0047 | 0.0062 | 0.0087 | 0.0113 | 75% |
| Ba–Si | 3.396 | 8 | 0.0040 | 0.0059 | 0.0096 | 0.0138 | 0.0202 | 0.0267 | 48% |
| Ba–Si | 3.414 | 8 | 0.0041 | 0.0061 | 0.0101 | 0.0144 | 0.0212 | 0.0280 | 44% |
| Ba–Si | 3.416 | 8 | 0.0041 | 0.0061 | 0.0101 | 0.0145 | 0.0213 | 0.0282 | 45% |
| Ti–Ti | 3.026 | 4 | 0.0040 | 0.0055 | 0.0089 | 0.0126 | 0.0185 | 0.0244 | 33% |
| Ti–Ti | 3.026 | 8 | 0.0040 | 0.0056 | 0.0090 | 0.0129 | 0.0189 | 0.0250 | 33% |
| Ba–Ti | 3.700 | 8 | 0.0035 | 0.0056 | 0.0096 | 0.0140 | 0.0206 | 0.0273 | 51% |
| Ba–Ti | 3.725 | 8 | 0.0035 | 0.0057 | 0.0099 | 0.0144 | 0.0213 | 0.0283 | 48% |
| Ba–Ti | 3.727 | 8 | 0.0036 | 0.0058 | 0.0100 | 0.0146 | 0.0216 | 0.0287 | 50% |

Where a shell is narrow, a measurement sees its thermal σ² and the static variance of its lengths added together. By kind, and split at any gap of over 0.2 Å, these are:

| Pair | Contacts in the primitive cell | Mean length (Å) | Static variance (Å²) | Thermal σ² at 20 K (Å²) | At 300 K | Range of lengths (Å) | Range of σ² at 300 K |
| --- | --- | --- | --- | --- | --- | --- | --- |
| Ti–Si | 24 | 2.597 | 0.0000 | 0.0033 | 0.0061 | 2.595 to 2.601 | 0.0060 to 0.0062 |
| Ba–Si | 24 | 3.409 | 0.0001 | 0.0041 | 0.0142 | 3.396 to 3.416 | 0.0138 to 0.0145 |
| Ti–Ti | 12 | 3.026 | 0.0000 | 0.0040 | 0.0128 | 3.026 to 3.026 | 0.0126 to 0.0129 |
| Ba–Ti | 24 | 3.717 | 0.0002 | 0.0035 | 0.0143 | 3.700 to 3.727 | 0.0140 to 0.0146 |

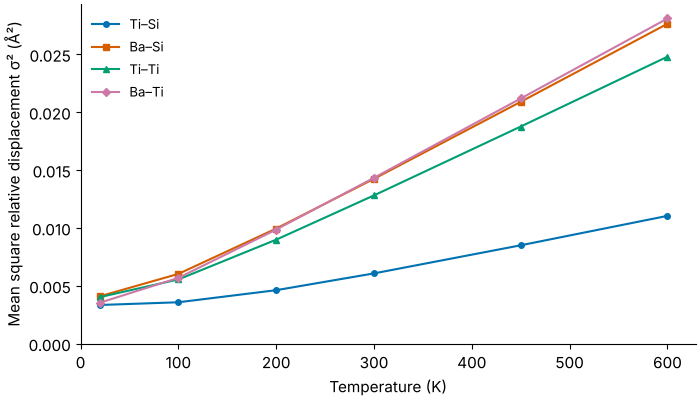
The mean σ² of each kind of near contact in S1. A stiff bond has a small value that rises slowly.

### Pair distribution

Every pair within 13.5 Å adds a Gaussian of variance σ² at its distance. With ρᵢⱼ(r) the pairs of two elements per Å and per atom, each counted from both of its atoms, ρ the atoms per Å³ and w an element's weight, G(r) = Σ wᵢ·wⱼ·ρᵢⱼ(r)/(⟨w⟩²·r) − 4πr·ρ. Here ρ = 1/33.200. For X-rays w is taken as the atomic number, and for neutrons it is the natural element's scattering length in pymatgen's table. That length is negative for Ti, whose pairs with the other elements give negative peaks. At 300 K, in 1/Å²:

| r (Å) | X-rays | neutrons |
| --- | --- | --- |
| 1.20 | −0.45 | −0.45 |
| 1.30 | −0.49 | −0.49 |
| 1.40 | −0.53 | −0.53 |
| 1.50 | −0.57 | −0.57 |
| 1.60 | −0.61 | −0.61 |
| 1.70 | −0.64 | −0.64 |
| 1.80 | −0.68 | −0.68 |
| 1.90 | −0.72 | −0.72 |
| 2.00 | −0.76 | −0.76 |
| 2.10 | −0.79 | −0.79 |
| 2.20 | −0.83 | −0.83 |
| 2.30 | −0.87 | −0.88 |
| 2.40 | −0.85 | −1.50 |
| 2.50 | −0.31 | −7.37 |
| 2.60 | 0.34 | −14.39 |
| 2.70 | −0.48 | −6.37 |
| 2.80 | −0.93 | −1.00 |
| 2.90 | −0.75 | 0.74 |
| 3.00 | −0.53 | 2.13 |
| 3.10 | −0.62 | 1.81 |
| 3.20 | −0.64 | 2.04 |
| 3.30 | −0.07 | 5.63 |
| 3.40 | 0.47 | 8.31 |
| 3.50 | 0.39 | 4.27 |
| 3.60 | 0.62 | −3.54 |
| 3.70 | 1.08 | −8.28 |
| 3.80 | 0.49 | −6.98 |
| 3.90 | −0.52 | −3.14 |
| 4.00 | −0.62 | 0.28 |
| 4.10 | 0.44 | 5.18 |
| 4.20 | 2.02 | 11.51 |
| 4.30 | 2.68 | 13.34 |
| 4.40 | 1.87 | 8.99 |
| 4.50 | 0.73 | 4.50 |
| 4.60 | 0.07 | 2.43 |
| 4.70 | −0.14 | 1.34 |
| 4.80 | 0.01 | −0.63 |
| 4.90 | 0.38 | −4.97 |
| 5.00 | 0.35 | −8.47 |
| 5.10 | −0.42 | −6.76 |
| 5.20 | −1.30 | −3.21 |
| 5.30 | −1.69 | −1.71 |
| 5.40 | −1.54 | −2.18 |
| 5.50 | −0.64 | −5.07 |
| 5.60 | 0.76 | −9.56 |
| 5.70 | 1.10 | −10.48 |
| 5.80 | 0.13 | −5.87 |
| 5.90 | −0.40 | 0.24 |
| 6.00 | −0.03 | 5.22 |
| 6.10 | 0.19 | 7.40 |
| 6.20 | −0.26 | 6.19 |
| 6.30 | −1.01 | 3.10 |
| 6.40 | −1.51 | −0.39 |
| 6.50 | −1.41 | −2.94 |
| 6.60 | −0.72 | −2.24 |
| 6.70 | 0.27 | 2.63 |
| 6.80 | 1.10 | 8.03 |
| 6.90 | 1.38 | 9.57 |
| 7.00 | 1.09 | 5.79 |
| 7.10 | 0.48 | −0.01 |
| 7.20 | −0.17 | −2.29 |
| 7.30 | −0.53 | 0.06 |
| 7.40 | −0.52 | 3.63 |
| 7.50 | −0.29 | 5.49 |
| 7.60 | 0.03 | 4.96 |
| 7.70 | 0.45 | 2.04 |
| 7.80 | 0.74 | −1.87 |
| 7.90 | 0.46 | −3.44 |
| 8.00 | −0.18 | −2.65 |

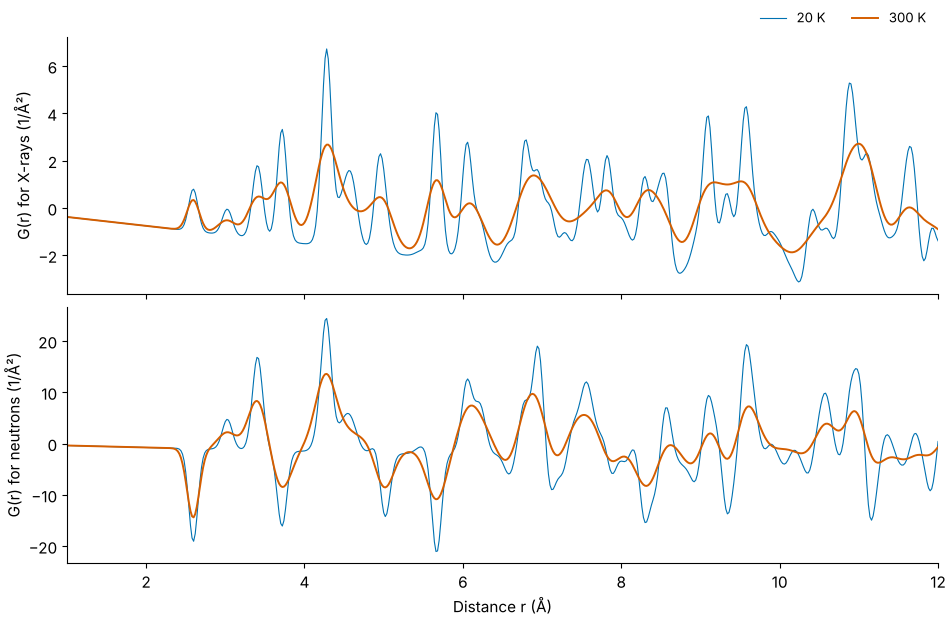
The reduced pair distribution function of S1 at 20 and 300 K, weighted for X-rays and for neutrons. The peaks' widths come from harmonic vibration alone, with no instrument's blur.

### Kinetic energies and isotopes

An atom's kinetic energy K is half of its share of every mode's energy, and its mean force constant is its mass times its mean square angular frequency. K exceeds the classical 3kT/2 by an amount that, when hot, goes as the force constant over the mass, so among one element's sites the stiffest draws the heavy isotopes most. Modes too soft to count elsewhere are given their classical energy here. For a nominal isotope one unit heavier than the element's mean mass m, whether or not it has one, ln β = (K/kT − 3/2)/(m + 1), to first order in the mass. For the first site below at 300 K that is (43.818/25.852 − 1.5)/(28.09 + 1) = 6.70×10⁻³. Between two phases at equilibrium the difference of their 1000 ln β is the vibrational part of the fractionation, per thousand. In the heaviest elements the nucleus's size matters more.

| Element | Atoms | Nearest neighbour (Å) | K at 20 K (meV) | K at 300 K | K at 600 K | Force constant (N/m) | 1000 ln β at 300 K | At 600 K |
| --- | --- | --- | --- | --- | --- | --- | --- | --- |
| Si | 2 | 2.595 | 23.229 | 43.818 | 80.140 | 116 | 6.70 | 1.72 |
| Si | 2 | 2.601 | 23.092 | 43.758 | 80.108 | 115 | 6.62 | 1.70 |
| Si | 2 | 2.596 | 23.204 | 43.808 | 80.134 | 116 | 6.69 | 1.71 |
| Ti | 2 | 2.596 | 18.622 | 42.190 | 79.298 | 133 | 2.70 | 0.69 |
| Ti | 4 | 2.595 | 18.519 | 42.154 | 79.279 | 132 | 2.67 | 0.68 |
| Ba | 2 | 4.280 | 4.816 | 38.967 | 77.650 | 21 | 0.05 | 0.01 |
| Ba | 2 | 3.414 | 6.840 | 39.201 | 77.768 | 46 | 0.12 | 0.03 |
| Ba | 2 | 3.416 | 6.827 | 39.199 | 77.767 | 46 | 0.12 | 0.03 |
| Ba | 2 | 3.396 | 7.137 | 39.244 | 77.790 | 51 | 0.13 | 0.03 |

## Limits

The motion is harmonic, so the peaks are symmetric. These values have no error bar of their own. With the force constants interpolated between the supercell's own wave vectors, S1 has imaginary modes down to 0.34i THz, which are left out of any sum that meets them. At q = (0, 1/3, 0) in the conventional cell's reciprocal axes, interpolation gives 0.34i THz, and a supercell that holds that wave vector gives 0.34i THz. So the structure may distort when cold, and values that hang on the lowest modes are unsure.
